# Thermal conductivity of the lattice: Pd2SCl6, polymorph S2

The DFT runs are in VASP (r²SCAN+rVV10).

The nominal charges in Pd2SCl6 are Pd +4, S -2 and Cl -1.

The phonons here are calculated in the learned interatomic potential that was used for the structure search.

Phonons carry heat in two ways. Each mode travels as a particle until it is scattered, which gives κ = Σ c·v·v·τ/V from its heat capacity c, group velocity v and lifetime τ. Where branches lie closer together than their widths, heat also passes between them like a wave. That second part, the coherence, comes from the terms of the Green–Kubo formula that join two different branches at one wave vector, each weighted by a Lorentzian of their difference in frequency with the sum of their widths. It is negligible in simple crystals, but its share grows with temperature, and it can dominate in large or soft cells. Both need the modes' widths, and so the cubic part of the energy.

## Polymorph S2

The structure (18 atoms in the primitive cell) is at rest in the potential, and its harmonic constants come from a supercell of 1674 atoms.

### How anharmonic it is

Six supercells were drawn at each temperature from the harmonic phonons' own distribution of displacements, with zero-point motion and without modes under 0.3 THz. The measure is the rms of the force that the harmonic constants miss, over the rms of the whole force. The test's supercell is smaller than the phonons', and has harmonic constants of its own. Perturbation theory is taken here to be rough where that passes 0.4.

| T (K) | All atoms | S | Cl | Pd |
| --- | --- | --- | --- | --- |
| 100 | 0.215 | 0.240 | 0.241 | 0.145 |
| 300 | 0.400 | 0.456 | 0.460 | 0.212 |
| 600 | 0.591 | 0.591 | 0.675 | 0.310 |

### Third-order force constants

Each atom of the primitive cell was moved by ±0.03 Å along each axis, together with each atom within 6.48 Å of it, in a supercell of 108 atoms. That took 29,160 supercells. From the force F on a third atom, Φ = −[F(+,+) − F(+,−) − F(−,+) + F(−,−)]/(4h²), where h is the step. The constants were kept for the 19,068 ordered sets of three atoms, the first in the primitive cell, that all lie within that range of one another. They should not depend on the order of the three, and averaging over the orders changed them by 0.72%. They should also sum to zero over any one atom, since moving the whole crystal costs nothing. The cut-off breaks that rule slightly, and restoring it changed them by 0.55%.

### Widths

A mode decays into two others, or merges with one, at a rate given by the golden rule, and its width is that rate over 2π. The sum runs over a mesh of 392 wave vectors, of which 197 are distinct, with tetrahedra for the conservation of energy. Natural isotopes add a width that doesn't depend on temperature. Widths here are full widths in THz, and a lifetime is τ = 1/(2π × width). These are the optical modes at Γ. The rule fails for a mode that is wider than its frequency, and overstates the isotopes' width in a flat branch. No separate long-range electric term is added to the phonons, so the splitting of longitudinal from transverse optical modes is missing at Γ and rough near it.

| Mode | THz | Width at 100 K | 300 K | 600 K | From isotopes | Lifetime at 300 K (ps) |
| --- | --- | --- | --- | --- | --- | --- |
| 4 | 0.81 | 0.0263 | 0.0836 | 0.1682 | 0.0010 | 1.88 |
| 5 | 0.86 | 0.0410 | 0.1268 | 0.2545 | 0.0009 | 1.25 |
| 6 | 1.14 | 0.0268 | 0.0825 | 0.1656 | 0.0004 | 1.92 |
| 7 | 1.33 | 0.0361 | 0.1110 | 0.2227 | 0.0003 | 1.43 |
| 8 | 1.54 | 0.0325 | 0.1008 | 0.2024 | 0.0010 | 1.56 |
| 9 | 1.85 | 0.0537 | 0.1628 | 0.3261 | 0.0004 | 0.975 |
| 10 | 1.88 | 0.0589 | 0.1801 | 0.3611 | 0.0008 | 0.880 |
| 11 | 2.16 | 0.0730 | 0.2237 | 0.4484 | 0.0022 | 0.705 |
| 12 | 2.63 | 0.0646 | 0.1970 | 0.3949 | 0.0014 | 0.802 |
| 13 | 2.66 | 0.0482 | 0.1466 | 0.2938 | 0.0017 | 1.07 |
| 14 | 2.75 | 0.0280 | 0.0885 | 0.1780 | 0.0061 | 1.68 |
| 15 | 2.86 | 0.0357 | 0.1134 | 0.2286 | 0.0144 | 1.25 |
| 16 | 2.91 | 0.0908 | 0.2804 | 0.5628 | 0.0064 | 0.555 |
| 17 | 3.12 | 0.0185 | 0.0619 | 0.1256 | 0.0087 | 2.26 |
| 18 | 3.37 | 0.0528 | 0.1608 | 0.3223 | 0.0008 | 0.985 |
| 19 | 3.49 | 0.0622 | 0.1936 | 0.3892 | 0.0193 | 0.748 |
| 20 | 3.50 | 0.0526 | 0.1601 | 0.3208 | 0.0158 | 0.905 |
| 21 | 3.96 | 0.0319 | 0.0991 | 0.1993 | 0.0047 | 1.53 |
| 22 | 4.07 | 0.0585 | 0.1894 | 0.3829 | 0.0052 | 0.818 |
| 23 | 4.19 | 0.0544 | 0.1655 | 0.3321 | 0.0303 | 0.813 |
| 24 | 4.24 | 0.0468 | 0.1423 | 0.2857 | 0.0062 | 1.07 |
| 25 | 4.49 | 0.0233 | 0.0729 | 0.1469 | 0.0029 | 2.10 |
| 26 | 4.50 | 0.0309 | 0.0945 | 0.1899 | 0.0030 | 1.63 |
| 27 | 4.96 | 0.0359 | 0.1064 | 0.2141 | 0.0210 | 1.25 |
| 28 | 4.97 | 0.0262 | 0.0876 | 0.1784 | 0.0110 | 1.61 |
| 29 | 5.00 | 0.0467 | 0.1462 | 0.2970 | 0.0197 | 0.960 |
| 30 | 5.06 | 0.0299 | 0.0991 | 0.2026 | 0.0163 | 1.38 |
| 31 | 5.36 | 0.0248 | 0.0764 | 0.1539 | 0.0116 | 1.81 |
| 32 | 5.68 | 0.0285 | 0.0959 | 0.1952 | 0.0529 | 1.07 |
| 33 | 6.93 | 0.0330 | 0.0969 | 0.1943 | 0.0633 | 0.993 |
| 34 | 7.07 | 0.0265 | 0.0783 | 0.1574 | 0.0414 | 1.33 |
| 35 | 7.41 | 0.0357 | 0.1162 | 0.2355 | 0.0005 | 1.36 |
| 36 | 8.39 | 0.0500 | 0.1454 | 0.2904 | 0.0327 | 0.894 |
| 37 | 8.51 | 0.0340 | 0.0891 | 0.1760 | 0.0001 | 1.78 |
| 38 | 8.77 | 0.0263 | 0.0781 | 0.1563 | 0.0918 | 0.937 |
| 39 | 9.04 | 0.0359 | 0.1000 | 0.1987 | 0.0949 | 0.817 |
| 40 | 9.06 | 0.0273 | 0.0811 | 0.1622 | 0.0834 | 0.968 |
| 41 | 9.60 | 0.0326 | 0.0921 | 0.1829 | 0.0410 | 1.20 |
| 42 | 9.71 | 0.0377 | 0.0997 | 0.1967 | 0.0486 | 1.07 |
| 43 | 9.71 | 0.0342 | 0.0961 | 0.1911 | 0.1168 | 0.748 |
| 44 | 10.02 | 0.0540 | 0.1528 | 0.3059 | 0.0061 | 1.00 |
| 45 | 10.16 | 0.0444 | 0.1441 | 0.2955 | 0.0239 | 0.947 |
| 46 | 10.19 | 0.0401 | 0.1013 | 0.1986 | 0.1794 | 0.567 |
| 47 | 10.24 | 0.0387 | 0.0999 | 0.1963 | 0.0570 | 1.01 |
| 48 | 10.48 | 0.0240 | 0.0631 | 0.1245 | 0.0832 | 1.09 |
| 49 | 11.24 | 0.0584 | 0.1497 | 0.2950 | 0.0944 | 0.652 |
| 50 | 11.26 | 0.0480 | 0.1279 | 0.2538 | 0.0994 | 0.700 |
| 51 | 15.05 | 0.0359 | 0.0682 | 0.1274 | 0.0000 | 2.33 |
| 52 | 15.17 | 0.0565 | 0.1077 | 0.2012 | 0.6186 | 0.219 |
| 53 | 15.36 | 0.0116 | 0.0225 | 0.0421 | 0.0000 | 7.07 |
| 54 | 15.46 | 0.0187 | 0.0355 | 0.0661 | 0.1002 | 1.17 |

Over the whole mesh at 300 K, with the branches numbered by frequency and the means weighted by heat capacity:

| Branch | Mean THz | Heat capacity (kJ/(m³ K)) | Mean speed (km/s) | Mean width (THz) | Particle conductivity (mW/(m K)) |
| --- | --- | --- | --- | --- | --- |
| 1 | 0.58 | 31.1 | 0.723 | 0.0632 | 50.2 |
| 2 | 0.72 | 31.1 | 0.738 | 0.0529 | 44.9 |
| 3 | 0.85 | 31.1 | 0.655 | 0.0664 | 39.9 |
| 4 | 0.97 | 31.2 | 0.558 | 0.0746 | 11.8 |
| 5 | 1.08 | 31.1 | 0.574 | 0.0688 | 11.9 |
| 6 | 1.25 | 31.1 | 0.625 | 0.0849 | 13.6 |
| 7 | 1.41 | 31.1 | 0.538 | 0.1308 | 5.4 |
| 8 | 1.55 | 31.1 | 0.448 | 0.1208 | 3.6 |
| 9 | 1.82 | 31.0 | 0.450 | 0.1797 | 3.3 |
| 10 | 1.96 | 31.0 | 0.423 | 0.1805 | 2.5 |
| 11 | 2.16 | 30.9 | 0.429 | 0.1674 | 2.6 |
| 12 | 2.40 | 30.8 | 0.466 | 0.1419 | 3.5 |
| 13 | 2.58 | 30.8 | 0.367 | 0.1117 | 2.5 |
| 14 | 2.74 | 30.7 | 0.195 | 0.1352 | 0.6 |
| 15 | 2.87 | 30.7 | 0.144 | 0.1355 | 0.3 |
| 16 | 2.93 | 30.7 | 0.223 | 0.1857 | 0.6 |
| 17 | 3.10 | 30.6 | 0.261 | 0.1081 | 1.3 |
| 18 | 3.25 | 30.5 | 0.421 | 0.1223 | 3.4 |
| 19 | 3.49 | 30.4 | 0.241 | 0.2219 | 0.7 |
| 20 | 3.65 | 30.4 | 0.486 | 0.2234 | 3.1 |
| 21 | 3.86 | 30.3 | 0.490 | 0.1885 | 3.5 |
| 22 | 4.05 | 30.2 | 0.247 | 0.1444 | 0.9 |
| 23 | 4.19 | 30.1 | 0.220 | 0.1701 | 0.6 |
| 24 | 4.28 | 30.0 | 0.242 | 0.1478 | 1.0 |
| 25 | 4.42 | 30.0 | 0.324 | 0.1521 | 1.4 |
| 26 | 4.65 | 29.8 | 0.453 | 0.0959 | 3.9 |
| 27 | 4.88 | 29.7 | 0.214 | 0.1117 | 0.7 |
| 28 | 4.96 | 29.6 | 0.166 | 0.1252 | 0.4 |
| 29 | 5.01 | 29.6 | 0.156 | 0.1365 | 0.3 |
| 30 | 5.08 | 29.6 | 0.144 | 0.1231 | 0.3 |
| 31 | 5.28 | 29.4 | 0.237 | 0.1123 | 0.9 |
| 32 | 5.59 | 29.2 | 0.324 | 0.1224 | 1.7 |
| 33 | 6.95 | 28.2 | 0.079 | 0.1843 | 0.1 |
| 34 | 7.04 | 28.1 | 0.098 | 0.1446 | 0.1 |
| 35 | 7.74 | 27.5 | 1.073 | 0.1391 | 15.5 |
| 36 | 8.41 | 26.9 | 0.165 | 0.2887 | 0.3 |
| 37 | 8.46 | 26.9 | 0.143 | 0.2597 | 0.1 |
| 38 | 8.73 | 26.6 | 0.240 | 0.1507 | 0.6 |
| 39 | 8.99 | 26.4 | 0.200 | 0.1637 | 0.4 |
| 40 | 9.08 | 26.3 | 0.169 | 0.1837 | 0.3 |
| 41 | 9.47 | 25.9 | 0.380 | 0.1842 | 1.5 |
| 42 | 9.69 | 25.7 | 0.096 | 0.3635 | 0.1 |
| 43 | 9.90 | 25.4 | 0.374 | 0.1296 | 2.0 |
| 44 | 10.06 | 25.3 | 0.081 | 0.2569 | 0.0 |
| 45 | 10.14 | 25.2 | 0.083 | 0.2323 | 0.1 |
| 46 | 10.22 | 25.1 | 0.159 | 0.2293 | 0.3 |
| 47 | 10.30 | 25.0 | 0.275 | 0.2086 | 0.8 |
| 48 | 10.51 | 24.8 | 0.239 | 0.1857 | 0.7 |
| 49 | 11.28 | 24.0 | 0.173 | 0.2683 | 0.2 |
| 50 | 11.34 | 23.9 | 0.165 | 0.2697 | 0.2 |
| 51 | 15.10 | 19.6 | 0.153 | 0.4458 | 0.1 |
| 52 | 15.18 | 19.5 | 0.138 | 0.4405 | 0.1 |
| 53 | 15.41 | 19.3 | 0.239 | 0.2595 | 0.4 |
| 54 | 15.57 | 19.1 | 0.334 | 0.1663 | 0.9 |

The heat capacity comes to 1.52 MJ/(m³ K), and the last column to 0.246 W/(m K). The mean mode moves at 0.33 km/s and has a width of 0.17 THz, against a mean spacing between branches of 15.71/54 = 0.29 THz. Weighted by the particle conductivity, the median speed is 1.17 km/s, the median lifetime 3.6 ps and the median mean free path 4.3 nm.

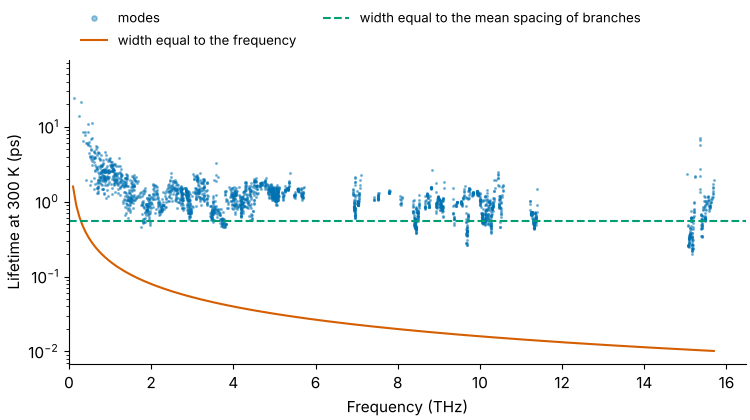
The lifetimes at 300 K of 2,500 modes of S2, picked at random from the mesh's distinct wave vectors. Modes below the dashed line overlap their neighbours, as do some above it where branches crowd. Below the solid line a mode would hardly oscillate, and none of those drawn lies there.

### The conductivity

Conductivities are in W/(m K). x, y and z are the Cartesian axes in which the conventional cell's unit vectors are a = (1.000, 0.001, 0.000), b = (−0.102, 0.995, 0.000), c = (−0.140, −0.452, 0.881).

| T (K) | xx | yy | zz | yz | xz | xy | Mean as particles | Mean between branches | Mean in total | Width ÷ frequency, capped at 100%, mean by heat capacity |
| --- | --- | --- | --- | --- | --- | --- | --- | --- | --- | --- |
| 50 | 1.967 | 0.992 | 1.083 | 0.064 | 0.002 | −0.172 | 1.319 | 0.029 | 1.347 | 1.0% |
| 100 | 1.141 | 0.519 | 0.547 | 0.044 | 0.008 | −0.081 | 0.674 | 0.062 | 0.736 | 1.6% |
| 150 | 0.877 | 0.381 | 0.396 | 0.040 | 0.007 | −0.053 | 0.466 | 0.086 | 0.551 | 2.1% |
| 200 | 0.739 | 0.318 | 0.328 | 0.039 | 0.006 | −0.039 | 0.358 | 0.104 | 0.462 | 2.7% |
| 300 | 0.596 | 0.263 | 0.267 | 0.041 | 0.004 | −0.027 | 0.246 | 0.129 | 0.375 | 3.7% |
| 400 | 0.523 | 0.241 | 0.242 | 0.043 | 0.001 | −0.021 | 0.188 | 0.148 | 0.335 | 4.9% |
| 500 | 0.480 | 0.232 | 0.231 | 0.045 | −0.001 | −0.018 | 0.152 | 0.162 | 0.314 | 6.0% |
| 600 | 0.453 | 0.228 | 0.226 | 0.047 | −0.004 | −0.017 | 0.128 | 0.175 | 0.302 | 7.1% |
| 750 | 0.429 | 0.227 | 0.225 | 0.048 | −0.008 | −0.016 | 0.103 | 0.190 | 0.293 | 8.9% |
| 900 | 0.415 | 0.228 | 0.227 | 0.050 | −0.011 | −0.015 | 0.086 | 0.204 | 0.290 | 10.6% |

At 300 K the principal values are 0.223, 0.305 and 0.598, and the terms between branches give 34% of the mean. From 300 to 600 K the mean goes as T to the power −0.31, where particles with a classical heat capacity would give −1. The value at 50 K hangs on few modes, and is the least sure.

With the heat capacity C, the mean conductivity gives the diffusivity κ/C, which sets how fast a change of temperature spreads, and the effusivity √(κC), which sets how much heat a surface takes up.

| T (K) | κ (W/(m K)) | C (MJ/(m³ K)) | Diffusivity (mm²/s) | Effusivity (W √s/(m² K)) |
| --- | --- | --- | --- | --- |
| 100 | 0.736 | 0.958 | 0.768 | 840 |
| 300 | 0.375 | 1.52 | 0.247 | 760 |
| 600 | 0.302 | 1.64 | 0.184 | 700 |

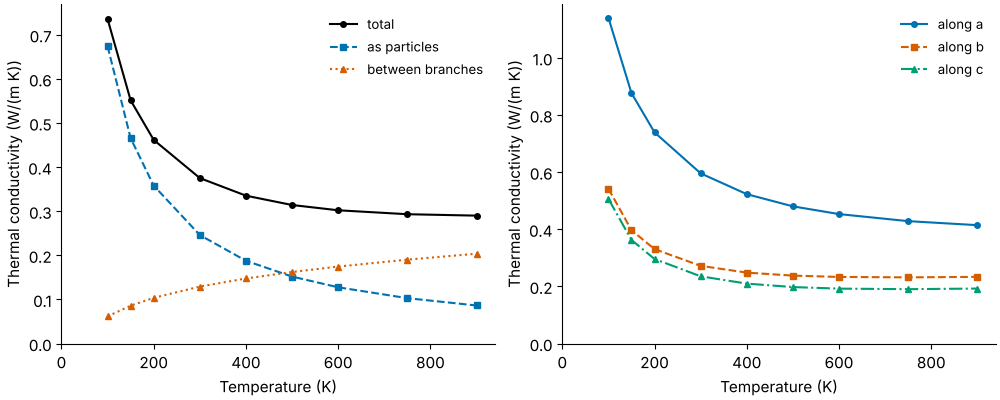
The lattice's thermal conductivity of S2, from the first run (on a mesh, with Lorentzian lines), as the mean over directions with its two parts (left), and in total along the conventional cell's axes (right).

### Which phonons carry it

| Frequency (THz) | Particle conductivity at 300 K (mW/(m K)) |
| --- | --- |
| 0.00 to 0.79 | 123.6 |
| 0.79 to 1.57 | 56.1 |
| 1.57 to 2.36 | 10.9 |
| 2.36 to 3.14 | 7.7 |
| 3.14 to 3.93 | 10.5 |
| 3.93 to 4.71 | 7.1 |
| 4.71 to 5.50 | 3.9 |
| 5.50 to 6.28 | 1.5 |
| 6.28 to 7.07 | 0.2 |
| 7.07 to 7.85 | 12.4 |
| 7.85 to 8.64 | 3.6 |
| 8.64 to 9.42 | 1.6 |
| 9.42 to 10.21 | 3.4 |
| 10.21 to 11.00 | 1.7 |
| 11.00 to 11.78 | 0.3 |
| 11.78 to 12.57 | 0.0 |
| 12.57 to 13.35 | 0.0 |
| 13.35 to 14.14 | 0.0 |
| 14.14 to 14.92 | 0.0 |
| 14.92 to 15.71 | 1.5 |

| Mean free path up to (nm) | Share of the particle conductivity |
| --- | --- |
| 0.12 | 0.4% |
| 0.24 | 1.9% |
| 0.48 | 7.3% |
| 0.96 | 18.3% |
| 1.9 | 33.3% |
| 3.9 | 47.7% |
| 7.7 | 66.1% |
| 15 | 81.4% |
| 31 | 92.0% |

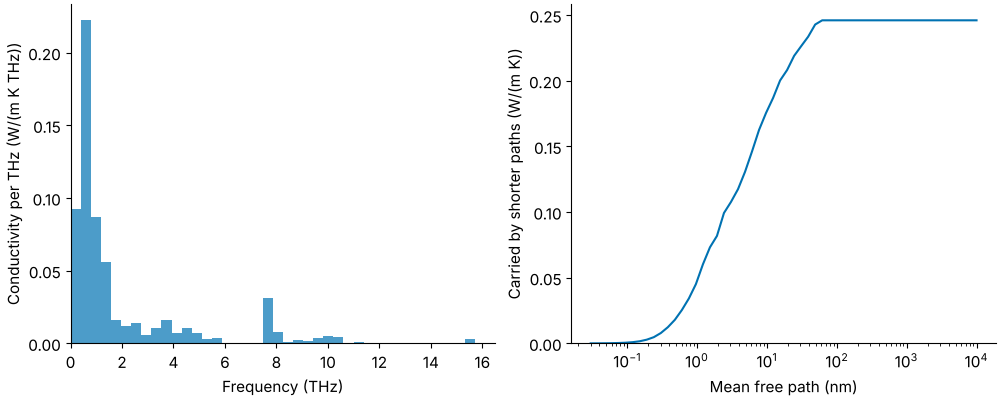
Which phonons of S2 carry the particle part of the conductivity at 300 K, by frequency (left) and accumulated over mean free path (right). Half of it comes from under 0.8 THz, and half from paths shorter than 4.3 nm.

Walls a distance L apart add a rate of about v/L to each mode. This is the mean conductivity with them, taking the terms between branches as unchanged, beside that of an isotopically pure crystal.

| T (K) | Large crystal | L = 10 nm | L = 30 nm | L = 100 nm | L = 1,000 nm | No isotopes |
| --- | --- | --- | --- | --- | --- | --- |
| 100 | 0.736 | 0.348 | 0.480 | 0.605 | 0.716 | 0.765 |
| 300 | 0.375 | 0.292 | 0.330 | 0.357 | 0.373 | 0.392 |
| 600 | 0.302 | 0.273 | 0.288 | 0.297 | 0.302 | 0.310 |

### Convergence

At 300 K, as means over directions in W/(m K):

| Run | Wave vectors | Range of the constants (Å) | As particles | Between branches | Total |
| --- | --- | --- | --- | --- | --- |
| Main | 392 | 6.48 | 0.246 | 0.129 | 0.375 |
| Coarser mesh | 180 | 6.48 | 0.217 | 0.133 | 0.350 |
| Coarser mesh and shorter range | 180 | 5.30 | 0.206 | 0.135 | 0.341 |

The bar below also uses the test against r²SCAN+rVV10 that was made for the thermal expansion, in which the potential's harmonic forces were 1.08 times DFT's, and its anharmonic ones 1.03 times.

The runs' differences give an error bar on the mean at 300 K. Where the finer mesh gives more, what a mesh misses is taken to go as its spacing. The particle part goes as the harmonic constants to the power 3.5, over the square of the cubic ones, and the coherence roughly as the root of the harmonic ones. Scaling each set to match DFT's forces gives the last two rows.

| Source | Arithmetic | Change (W/(m K)) |
| --- | --- | --- |
| Mesh, carried on to an endless one | (0.375 − 0.350)/(∛(392/180) − 1) | 0.084 |
| Range of the constants | 0.341 − 0.350 | −0.009 |
| The potential against DFT, in the particle part | 0.246 × (1.03²/1.08^3.5 − 1) | −0.047 |
| The potential against DFT, in the coherence | 0.129 × (1/√1.08 − 1) | −0.005 |

The root of the sum of their squares is 0.097 W/(m K).

A finite mesh misses the longest sound waves, and relaxation times treat collisions that keep the crystal momentum as if they resisted the flow. Both tend to make the value too low, and leaving out four-phonon scattering and defects makes it too high.

## The polymorph's values

At 300 K the mean is 0.38 ± 0.10 W/(m K). That bar is the mean's alone, and covers the mesh and the range of the third-order constants, and the potential's difference from DFT. It doesn't cover the harmonic supercell's size, four-phonon scattering, the shift of frequencies with temperature or defects, which may matter more.

At 300 K S2 conducts 0.596, 0.272 and 0.235 W/(m K) along its conventional axes a, b and c. Half of its particle part comes from mean free paths under 4.3 nm, and grains of 30 nm would bring the mean down to 0.330 W/(m K).

The formula for the coherence counts beating within one layer, chain or molecular unit as flow, even where no force joins that unit to the next. So it can overstate the conductivity across weak bonds, and with it the mean, which the bar doesn't cover. In S2 40% of the rms force at 300 K isn't harmonic, so its values at that temperature and above are rough. No separate long-range electric term is added to the phonons, so the splitting of longitudinal from transverse optical modes is missing at Γ and rough near it. The values are for a perfect crystal, and assume that the phase survives at each temperature.





Further known sources of error: the Lorentzian lines, which overstate the terms between branches.
